# Inelastic neutron scattering: K2Ca2Ge3F18, polymorph S17

The nominal charges in K2Ca2Ge3F18 are K +1, Ca +2, Ge +4 and F -1.

The phonons here are calculated in the learned interatomic potential that was used for the structure search.

A neutron that creates a phonon loses that phonon's energy, so the scattering at each momentum transfer Q maps the spectrum. For one mode of angular frequency ω and eigenvector e, the strength is |Σ b·exp(−Q·U·Q/2)·(Q·e)/√m|²·(n + 1)·ħ/(2ω). Σ runs over the primitive cell's N atoms, b is the natural element's coherent scattering length in pymatgen's table, U the atom's mean square displacement, m its mass and n the mode's occupation. The dynamical matrix is taken at Q with the atoms' positions in its phases, so e already holds the phase factor through which the atoms interfere. S(Q, E) is the sum of the strengths in an energy bin, averaged over the directions of Q, and divided by N and by the bin's width. Modes under 0.1 THz are left out.

## Polymorph S17

The phonons are the learned potential's, from a supercell of 3250 atoms. In each of 40 shells of Q, 0.25 1/Å thick, 100 vectors were drawn at random. The table gives S(Q, E) in thousandths of fm² per meV and atom, averaged over ranges of Q in 1/Å. Empty rows are skipped. Below the optical modes the scattering comes from few of the vectors, and is the least sure. Warming fills the low modes, but its thermal factor also weakens every one-phonon line, so the warm spectrum can lie under the cold one at high energies.

| Energy (meV) | 20 K, Q 0 to 2 | 20 K, Q 2 to 4 | 20 K, Q 4 to 6 | 20 K, Q 6 to 8 | 20 K, Q 8 to 10 | 300 K, Q 2 to 10 |
| --- | --- | --- | --- | --- | --- | --- |
| 0.0 to 2.3 | 0.7 | 14.3 | 25.5 | 19.2 | 90.1 | 205.6 |
| 2.3 to 4.5 | 2.9 | 36.3 | 102.3 | 167.7 | 194.4 | 386.1 |
| 4.5 to 6.8 | 3.9 | 46.4 | 117.3 | 191.7 | 286.3 | 361.4 |
| 6.8 to 9.0 | 4.9 | 49.1 | 133.7 | 218.8 | 282.1 | 295.3 |
| 9.0 to 11.3 | 4.0 | 40.3 | 103.5 | 165.8 | 229.1 | 196.1 |
| 11.3 to 13.6 | 3.5 | 48.1 | 121.0 | 191.4 | 279.2 | 196.9 |
| 13.6 to 15.8 | 2.9 | 37.0 | 90.3 | 149.2 | 209.9 | 131.6 |
| 15.8 to 18.1 | 2.8 | 31.8 | 80.0 | 129.3 | 181.5 | 102.5 |
| 18.1 to 20.3 | 1.9 | 17.7 | 42.5 | 72.5 | 104.5 | 52.8 |
| 20.3 to 22.6 | 0.6 | 6.3 | 15.0 | 26.3 | 38.9 | 18.0 |
| 22.6 to 24.9 | 0.7 | 7.5 | 17.5 | 32.2 | 42.2 | 20.3 |
| 24.9 to 27.1 | 1.9 | 19.6 | 47.9 | 82.3 | 118.4 | 51.7 |
| 27.1 to 29.4 | 2.1 | 21.9 | 55.6 | 97.5 | 136.7 | 54.3 |
| 29.4 to 31.6 | 2.2 | 15.5 | 41.0 | 70.5 | 99.7 | 37.1 |
| 31.6 to 33.9 | 1.1 | 7.7 | 19.4 | 35.3 | 48.5 | 17.7 |
| 33.9 to 36.2 | 0.6 | 4.2 | 11.5 | 21.1 | 29.9 | 10.8 |
| 38.4 to 40.7 | 2.8 | 15.3 | 40.3 | 69.8 | 102.9 | 31.9 |
| 40.7 to 42.9 | 2.8 | 10.8 | 28.8 | 53.9 | 74.9 | 23.3 |
| 42.9 to 45.2 | 2.4 | 11.4 | 29.4 | 54.8 | 74.7 | 24.2 |
| 45.2 to 47.5 | 2.2 | 11.1 | 30.1 | 57.0 | 80.4 | 25.9 |
| 47.5 to 49.7 | 1.8 | 10.8 | 27.8 | 52.0 | 75.2 | 24.1 |
| 49.7 to 52.0 | 0.8 | 3.8 | 10.8 | 21.3 | 28.8 | 9.4 |
| 52.0 to 54.2 | 0.0 | 0.1 | 0.4 | 0.5 | 0.8 | 0.3 |
| 58.7 to 61.0 | 0.4 | 6.7 | 16.2 | 29.5 | 39.0 | 13.6 |
| 61.0 to 63.3 | 0.6 | 7.8 | 19.3 | 32.0 | 47.2 | 15.6 |
| 63.3 to 65.5 | 0.4 | 4.6 | 10.7 | 17.6 | 27.6 | 8.9 |
| 65.5 to 67.8 | 0.0 | 0.2 | 0.6 | 0.9 | 1.0 | 0.4 |
| 72.3 to 74.6 | 0.4 | 1.4 | 3.7 | 8.0 | 10.5 | 3.4 |
| 74.6 to 76.8 | 1.2 | 6.4 | 15.3 | 26.9 | 44.6 | 13.3 |
| 76.8 to 79.1 | 1.1 | 5.4 | 12.3 | 22.7 | 36.2 | 10.8 |
| 79.1 to 81.3 | 1.6 | 5.3 | 13.7 | 25.4 | 39.7 | 11.7 |
| 81.3 to 83.6 | 1.4 | 4.5 | 11.8 | 22.6 | 34.5 | 9.8 |
| 83.6 to 85.9 | 0.7 | 2.6 | 5.7 | 10.8 | 18.1 | 5.0 |
| 85.9 to 88.1 | 0.1 | 0.2 | 0.6 | 1.0 | 1.4 | 0.4 |

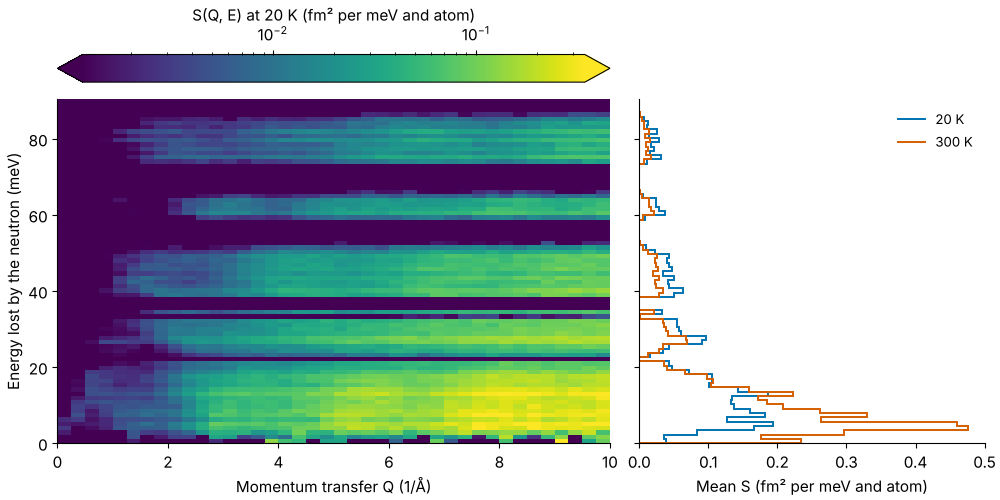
The coherent one-phonon scattering by a powder of S17 at 20 K (left, on a logarithmic scale), and its mean over Q from 2 to 10 1/Å at two temperatures (right). The speckle comes from sampling 100 vectors in each shell of Q.

These are the peaks of the mean spectrum at 20 K. A peak is a bin, 1.13 meV wide, that stands over three combined standard errors above the dip between it and any higher one. The search starts after the first bin that lies wholly above 0.1 THz, and at most the ten highest are listed.

| Energy (meV) | THz | S (fm² per meV and atom) | Standard error of S over ten batches of directions |
| --- | --- | --- | --- |
| 5.1 | 1.23 | 0.1942 | ±0.0039 |
| 7.3 | 1.78 | 0.1816 | ±0.0052 |
| 13.0 | 3.14 | 0.1861 | ±0.0015 |
| 27.7 | 6.69 | 0.0959 | ±0.0017 |
| 34.5 | 8.33 | 0.0331 | ±0.0009 |
| 40.1 | 9.70 | 0.0633 | ±0.0010 |
| 43.5 | 10.52 | 0.0505 | ±0.0005 |
| 45.8 | 11.06 | 0.0469 | ±0.0008 |
| 60.4 | 14.62 | 0.0370 | ±0.0007 |
| 75.1 | 18.17 | 0.0309 | ±0.0006 |

## Limits

As a test, six supercells were drawn from the harmonic phonons' own distribution of displacements, with zero-point motion. This is the rms force that the harmonic constants miss in them, as a share of the whole, at the first of 100, 300 and 600 K where it passes 40%. The test's supercell is smaller than the phonons', and has harmonic constants of its own. A large share need not shift an element's mean frequency much.

| T (K) | All atoms of S17 | F | K | Ca | Ge |
| --- | --- | --- | --- | --- | --- |
| 300 | 31% | 33% | 50% | 36% | 25% |
| 600 | 45% | 48% | 79% | 47% | 29% |

The bars cover the sampling alone. Incoherent scattering, absorption, scattering by several phonons and the modes' widths are left out, as is which Q and E an instrument can reach. In S17 45% of the rms force at 600 K isn't harmonic, so its values at that temperature and above are rough. For K in S17 50% of the rms force isn't harmonic at 300 K, so that element's motion is rough from there. No separate long-range electric term is added to the phonons, so the splitting of longitudinal from transverse optical modes is missing at Γ and rough near it.
